# Isotope shifts of the vibrations: Dy5Al2N3F12, polymorph S1

The nominal charges in Dy5Al2N3F12 are Dy +3, Al +3, N -3 and F -1.

The modes are from r²SCAN+rVV10, in our DFT code. The log of the vibrations tells of the 4f electrons.

Changing an isotope changes the masses and leaves the force constants alone, so the shifts show which atoms each line belongs to. The dynamical matrix was built again from the force constants that were calculated for the vibrations at Γ, with each of the elements below in turn given another mass, and modes were paired by the overlap of their eigenvectors. A star marks a pair whose squared overlap is under 0.7, where the new mass mixes neighbouring modes and the shift means little. The masses are physical constants.

| Element | Usual mass (amu) | Substituted mass (amu) |
| --- | --- | --- |
| N | 14.007 | 15.000 |

| cm⁻¹ | Symmetry | N's share (%), and shift with ¹⁵N (cm⁻¹) |
| --- | --- | --- |
| 30.2 | A″ | 0, 0.00 |
| 55.4 | A″ | 0, 0.00 |
| 55.7 | A′ | 5, -0.10 |
| 60.5 | A′ | 3, -0.06 |
| 67.0 | A′ | 8, -0.19 |
| 80.2 | A″ | 1, -0.04 |
| 87.5 | A′ | 1, -0.02 |
| 90.9 | A″ | 0, -0.01 |
| 94.2 | A′ | 1, -0.04 |
| 95.6 | A′ | 0, -0.01 |
| 95.6 | A″ | 1, -0.04 |
| 100.0 | A″ | 1, -0.05 |
| 101.6 | A′ | 1, -0.04 |
| 101.6 | A″ | 1, -0.05 |
| 108.3 | A″ | 2, -0.08 |
| 110.6 | A″ | 4, -0.15 |
| 114.9 | A′ | 1, -0.06 |
| 117.0 | A″ | 2, -0.07 |
| 118.9 | A′ | 2, -0.10 |
| 122.5 | A″ | 1, -0.03 |
| 126.4 | A′ | 1, -0.04 |
| 129.8 | A′ | 3, -0.13 |
| 131.0 | A″ | 0, -0.01 |
| 138.0 | A″ | 1, -0.04 |
| 140.5 | A″ | 1, -0.06 |
| 141.8 | A′ | 1, -0.04 |
| 147.2 | A′ | 2, -0.10 |
| 151.2 | A′ | 4, -0.22 |
| 152.2 | A″ | 0, -0.02 |
| 153.2 | A′ | 2, -0.09 |
| 155.8 | A″ | 1, -0.08 |
| 162.5 | A′ | 7, -0.43 |
| 162.9 | A″ | 1, -0.04 |
| 163.6 | A′ | 1, -0.07 |
| 169.3 | A′ | 3, -0.17 |
| 170.1 | A″ | 1, -0.06 |
| 175.0 | A″ | 1, -0.05 |
| 175.7 | A′ | 2, -0.15 |
| 180.6 | A′ | 1, -0.05 |
| 181.4 | A″ | 1, -0.04 |
| 185.1 | A′ | 1, -0.07 |
| 188.0 | A″ | 2, -0.13 |
| 188.3 | A′ | 3, -0.17 |
| 195.5 | A″ | 1, -0.08 |
| 205.6 | A″ | 1, -0.06 |
| 206.2 | A′ | 8, -0.63 |
| 207.2 | A′ | 2, -0.11 |
| 211.2 | A″ | 1, -0.11 |
| 215.6 | A′ | 3, -0.21 |
| 219.4 | A′ | 8, -0.61 |
| 222.9 | A″ | 2, -0.13 |
| 231.0 | A″ | 1, -0.07 |
| 233.7 | A′ | 1, -0.08 |
| 240.9 | A′ | 2, -0.17 |
| 241.3 | A″ | 4, -0.58 |
| 242.5 | A″ | 8, -0.50 |
| 248.9 | A′ | 4, -0.36 |
| 260.3 | A′ | 5, -0.48 |
| 267.6 | A″ | 4, -0.36 |
| 270.5 | A″ | 5, -0.59 |
| 272.6 | A″ | 8, -0.71 |
| 274.7 | A′ | 3, -0.34 |
| 286.3 | A″ | 2, -0.17 |
| 288.8 | A′ | 8, -0.84 |
| 291.4 | A″ | 4, -0.47 |
| 294.9 | A′ | 3, -0.25 |
| 300.4 | A″ | 4, -0.40 |
| 300.7 | A′ | 3, -0.31 |
| 304.0 | A′ | 2, -0.18 |
| 307.8 | A″ | 5, -0.57 |
| 314.0 | A″ | 3, -0.40 |
| 317.1 | A′ | 6, -0.78 |
| 323.1 | A″ | 4, -0.54 |
| 324.7 | A′ | 4, -0.53 |
| 325.9 | A′ | 0, -0.06 |
| 329.2 | A″ | 8, -0.99 |
| 335.6 | A′ | 6, -0.79 |
| 338.7 | A″ | 19, -3.00 |
| 342.1 | A′ | 3, -0.56 |
| 343.5 | A″ | 24, -2.13 |
| 348.2 | A′ | 4, -1.00 |
| 350.7 | A″ | 10, -1.18 |
| 357.0 | A′ | 49, -5.26 |
| 358.1 | A″ | 7, -0.67 |
| 364.6 | A′ | 5, -0.69 |
| 365.2 | A″ | 2, -0.25 |
| 370.8 | A′ | 2, -0.18 |
| 374.2 | A″ | 1, -0.14 |
| 375.0 | A″ | 3, -0.31 |
| 380.1 | A′ | 5, -1.55 |
| 388.2 | A′ | 45, -5.76 |
| 394.6 | A′ | 10, -1.86 |
| 398.7 | A″ | 6, -1.26 |
| 402.5 | A′ | 40, -4.60 |
| 406.0 | A″ | 18, -2.70 |
| 412.3 | A′ | 2, -0.25 |
| 413.3 | A″ | 12, -1.37 |
| 417.9 | A′ | 7, -0.79 |
| 417.9 | A″ | 4, -0.64 |
| 435.6 | A′ | 7, -0.41 |
| 436.9 | A″ | 21, -3.64 |
| 438.3 | A′ | 44, -7.85 |
| 445.1 | A″ | 9, -1.25 |
| 447.5 | A′ | 20, -2.95 |
| 451.3 | A″ | 8, -0.96 |
| 457.1 | A″ | 12, -1.90 |
| 467.5 | A′ | 19, -2.42 |
| 477.3 | A″ | 30, -6.94 |
| 488.3 | A′ | 2, -0.41 |
| 493.5 | A″ | 43, -5.47 |
| 506.5 | A″ | 9, -2.15 |
| 513.8 | A′ | 3, 0.01 |
| 519.0 | A′ | 36, -7.45 |
| 519.3 | A″ | 15, -2.66 |
| 537.0 | A″ | 44, -6.84 |
| 543.8 | A′ | 32, -4.73 |
| 562.6 | A″ | 62, -11.28 |
| 592.6 | A′ | 75, -14.96 |
| 616.5 | A″ | 76, -16.00 |
| 687.2 | A″ | 51, -11.34 |
| 702.2 | A′ | 84, -19.68 |
| 733.2 | A″ | 70, -17.12 |
| 745.8 | A′ | 65, -16.33 |
| 759.9 | A′ | 71, -17.98 |
| 780.2 | A′ | 64, -16.30 |
| 811.1 | A″ | 88, -24.65 |
| 818.1 | A″ | 82, -21.71 |
| 845.5 | A′ | 78, -21.86 |
| 863.5 | A″ | 82, -23.58 |

For a small change of mass, or a mode that the element dominates, and unless the mode mixes with a near one of its own symmetry, a shift is close to ω[√(1 − s(1 − m/m′)) − 1], where m and m′ are the two masses and s is the element's share of the kinetic energy. That is exact for a diatomic molecule, and for any mode to first order in the change of mass. For the mode at 811 cm⁻¹ (A″) with ¹⁵N that is 811.1 × [√(1 − 0.877 × 0.0662) − 1] = -23.91 cm⁻¹, against -24.65 from the whole matrix. The shifts are harmonic, and leave out the change of volume and the disorder of a mixture of isotopes.

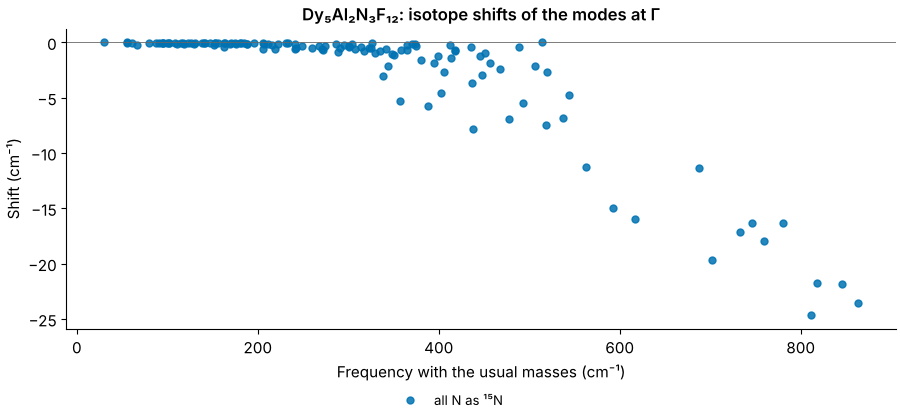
How far each real mode at Γ of polymorph S1 of Dy5Al2N3F12 moves when all atoms of one element are given another isotope's mass.
